# Inelastic neutron scattering: CsAl3HgH12, polymorph F1

The nominal charges in CsAl3HgH12 are Cs +1, Al +3, Hg +2 and H -1.

The phonons here are calculated in the learned interatomic potential that was used for the structure search.

A neutron that creates a phonon loses that phonon's energy, so the scattering at each momentum transfer Q maps the spectrum. For one mode of angular frequency ω and eigenvector e, the strength is |Σ b·exp(−Q·U·Q/2)·(Q·e)/√m|²·(n + 1)·ħ/(2ω). Σ runs over the primitive cell's N atoms, b is the natural element's coherent scattering length in pymatgen's table, U the atom's mean square displacement, m its mass and n the mode's occupation. The dynamical matrix is taken at Q with the atoms' positions in its phases, so e already holds the phase factor through which the atoms interfere. S(Q, E) is the sum of the strengths in an energy bin, averaged over the directions of Q, and divided by N and by the bin's width. Modes under 0.1 THz are left out.

Polymorph F1 is an ensemble of orderings, and the values are those of ordering F1-1 (P1, 34 atoms) alone. It stands for 96% of the weight at 300 K, which is its own and that of any other orderings that weren't calculated and are assigned to it. It is periodic, so disorder among the sites isn't included.

## Polymorph F1

The phonons are the learned potential's, from a supercell of 3366 atoms. In each of 40 shells of Q, 0.25 1/Å thick, 100 vectors were drawn at random. The table gives S(Q, E) in thousandths of fm² per meV and atom, averaged over ranges of Q in 1/Å. Empty rows are skipped. Below the optical modes the scattering comes from few of the vectors, and is the least sure. Warming fills the low modes, but its thermal factor also weakens every one-phonon line, so the warm spectrum can lie under the cold one at high energies.

| Energy (meV) | 20 K, Q 0 to 2 | 20 K, Q 2 to 4 | 20 K, Q 4 to 6 | 20 K, Q 6 to 8 | 20 K, Q 8 to 10 | 300 K, Q 2 to 10 |
| --- | --- | --- | --- | --- | --- | --- |
| 0.0 to 2.6 | 1.2 | 13.0 | 26.0 | 41.0 | 78.3 | 101.1 |
| 2.6 to 5.2 | 14.4 | 92.9 | 221.2 | 393.5 | 566.9 | 494.9 |
| 5.2 to 7.8 | 4.1 | 22.5 | 53.3 | 85.7 | 124.1 | 99.7 |
| 7.8 to 10.3 | 1.0 | 9.9 | 18.1 | 32.5 | 47.4 | 38.9 |
| 10.3 to 12.9 | 0.1 | 3.7 | 8.5 | 9.7 | 7.9 | 13.7 |
| 12.9 to 15.5 | 0.4 | 14.5 | 17.9 | 31.1 | 29.8 | 36.1 |
| 15.5 to 18.1 | 0.4 | 13.1 | 16.1 | 28.0 | 27.1 | 29.2 |
| 18.1 to 20.7 | 2.3 | 26.4 | 22.1 | 23.3 | 20.3 | 21.9 |
| 20.7 to 23.3 | 8.8 | 40.7 | 36.2 | 32.6 | 22.8 | 24.2 |
| 23.3 to 25.9 | 3.3 | 22.3 | 24.8 | 24.2 | 21.1 | 18.3 |
| 25.9 to 28.4 | 5.1 | 26.4 | 26.6 | 31.8 | 30.6 | 24.2 |
| 28.4 to 31.0 | 5.2 | 19.3 | 21.2 | 18.8 | 23.2 | 16.5 |
| 31.0 to 33.6 | 0.7 | 7.8 | 12.9 | 17.7 | 17.0 | 12.4 |
| 33.6 to 36.2 | 4.8 | 22.0 | 23.4 | 24.3 | 20.8 | 14.5 |
| 36.2 to 38.8 | 5.4 | 25.4 | 27.5 | 27.0 | 21.1 | 15.0 |
| 38.8 to 41.4 | 2.2 | 14.4 | 17.9 | 20.0 | 20.4 | 13.5 |
| 41.4 to 44.0 | 2.9 | 11.9 | 15.3 | 12.3 | 9.9 | 6.6 |
| 44.0 to 46.5 | 0.4 | 3.6 | 7.0 | 4.5 | 4.3 | 3.2 |
| 46.5 to 49.1 | 3.1 | 16.3 | 20.9 | 21.3 | 19.7 | 12.2 |
| 49.1 to 51.7 | 0.2 | 3.0 | 4.9 | 6.0 | 5.9 | 3.6 |
| 51.7 to 54.3 | 1.0 | 9.8 | 14.8 | 14.4 | 10.4 | 7.2 |
| 54.3 to 56.9 | 0.4 | 5.0 | 6.5 | 7.6 | 5.4 | 4.4 |
| 56.9 to 59.5 | 0.3 | 5.0 | 8.0 | 7.9 | 6.1 | 5.1 |
| 59.5 to 62.1 | 0.3 | 5.0 | 8.5 | 10.8 | 7.1 | 5.8 |
| 62.1 to 64.6 | 0.2 | 4.2 | 7.3 | 8.2 | 6.4 | 4.8 |
| 64.6 to 67.2 | 0.4 | 6.4 | 10.4 | 11.8 | 8.6 | 6.8 |
| 67.2 to 69.8 | 0.4 | 7.3 | 13.6 | 15.0 | 12.7 | 8.6 |
| 69.8 to 72.4 | 0.6 | 8.6 | 18.4 | 17.9 | 15.9 | 10.7 |
| 72.4 to 75.0 | 1.0 | 10.8 | 17.7 | 19.6 | 16.4 | 11.4 |
| 75.0 to 77.6 | 1.4 | 13.8 | 24.5 | 25.3 | 21.5 | 15.1 |
| 77.6 to 80.2 | 1.6 | 13.6 | 26.9 | 28.2 | 25.8 | 16.4 |
| 80.2 to 82.7 | 3.5 | 27.3 | 47.6 | 53.3 | 43.0 | 30.0 |
| 82.7 to 85.3 | 2.0 | 18.3 | 34.3 | 37.3 | 33.4 | 21.5 |
| 85.3 to 87.9 | 0.9 | 12.9 | 21.3 | 21.8 | 20.9 | 13.6 |
| 87.9 to 90.5 | 1.4 | 15.0 | 24.6 | 32.4 | 25.5 | 17.2 |
| 90.5 to 93.1 | 0.6 | 9.1 | 19.6 | 22.4 | 16.5 | 12.1 |
| 93.1 to 95.7 | 1.8 | 11.5 | 22.6 | 22.3 | 19.0 | 13.3 |
| 95.7 to 98.3 | 0.7 | 5.6 | 12.0 | 12.4 | 10.3 | 7.0 |
| 98.3 to 100.8 | 1.3 | 10.4 | 20.3 | 21.2 | 20.5 | 12.7 |
| 100.8 to 103.4 | 0.7 | 5.4 | 9.4 | 9.4 | 9.2 | 6.0 |
| 103.4 to 106.0 | 1.0 | 4.4 | 8.7 | 8.2 | 8.2 | 5.1 |
| 106.0 to 108.6 | 1.2 | 4.7 | 7.1 | 9.6 | 6.9 | 5.0 |
| 108.6 to 111.2 | 2.0 | 10.4 | 16.8 | 22.0 | 20.8 | 12.2 |
| 111.2 to 113.8 | 1.6 | 6.1 | 10.9 | 16.8 | 11.6 | 8.0 |
| 113.8 to 116.4 | 3.9 | 11.7 | 23.7 | 34.7 | 26.3 | 16.9 |
| 116.4 to 118.9 | 1.6 | 8.5 | 19.3 | 21.8 | 21.2 | 12.4 |
| 118.9 to 121.5 | 1.4 | 9.7 | 21.3 | 23.3 | 23.2 | 13.6 |
| 121.5 to 124.1 | 1.9 | 8.8 | 19.5 | 22.1 | 20.9 | 12.2 |
| 124.1 to 126.7 | 0.7 | 3.7 | 6.6 | 9.0 | 8.0 | 4.7 |
| 126.7 to 129.3 | 0.3 | 1.3 | 2.4 | 3.2 | 3.0 | 1.8 |
| 129.3 to 131.9 | 1.7 | 9.4 | 19.5 | 22.7 | 21.8 | 13.1 |
| 131.9 to 134.5 | 1.0 | 3.4 | 7.3 | 11.1 | 9.2 | 5.5 |
| 134.5 to 137.0 | 2.4 | 9.3 | 21.5 | 24.9 | 25.3 | 14.4 |
| 137.0 to 139.6 | 0.0 | 0.0 | 0.0 | 0.1 | 0.0 | 0.0 |
| 139.6 to 142.2 | 3.3 | 9.6 | 23.8 | 31.5 | 29.0 | 16.6 |
| 142.2 to 144.8 | 0.0 | 0.0 | 0.0 | 0.0 | 0.0 | 0.0 |
| 150.0 to 152.6 | 0.5 | 4.1 | 7.3 | 9.2 | 9.8 | 5.5 |
| 152.6 to 155.2 | 0.8 | 6.4 | 10.8 | 14.3 | 16.1 | 8.5 |
| 155.2 to 157.7 | 0.3 | 1.6 | 3.7 | 4.1 | 6.4 | 2.8 |
| 168.1 to 170.7 | 1.4 | 9.5 | 19.5 | 26.0 | 27.5 | 14.4 |
| 170.7 to 173.3 | 0.1 | 0.5 | 1.8 | 2.2 | 2.2 | 1.2 |
| 173.3 to 175.8 | 0.5 | 2.9 | 6.0 | 8.1 | 9.1 | 4.6 |
| 175.8 to 178.4 | 0.8 | 5.0 | 10.5 | 13.5 | 14.4 | 7.6 |
| 178.4 to 181.0 | 0.3 | 1.3 | 3.8 | 4.6 | 4.8 | 2.6 |
| 183.6 to 186.2 | 1.1 | 4.0 | 9.3 | 14.7 | 10.9 | 7.0 |
| 186.2 to 188.8 | 1.1 | 4.4 | 10.3 | 15.2 | 12.9 | 7.7 |
| 188.8 to 191.4 | 0.2 | 2.0 | 3.6 | 5.1 | 5.1 | 2.7 |
| 191.4 to 193.9 | 0.4 | 4.5 | 8.5 | 11.6 | 11.7 | 6.2 |
| 193.9 to 196.5 | 0.7 | 6.6 | 13.4 | 17.3 | 17.6 | 9.4 |
| 196.5 to 199.1 | 0.3 | 3.4 | 7.0 | 8.3 | 7.9 | 4.8 |
| 199.1 to 201.7 | 0.1 | 1.6 | 3.7 | 4.2 | 4.7 | 2.5 |
| 201.7 to 204.3 | 0.4 | 4.5 | 8.7 | 11.2 | 11.9 | 6.2 |
| 204.3 to 206.9 | 0.6 | 5.7 | 12.1 | 14.6 | 15.5 | 8.3 |
| 206.9 to 209.5 | 0.4 | 5.1 | 9.7 | 13.3 | 11.7 | 7.0 |
| 209.5 to 212.0 | 0.3 | 2.5 | 4.9 | 5.9 | 6.9 | 3.6 |
| 212.0 to 214.6 | 0.3 | 3.2 | 7.4 | 8.0 | 7.8 | 4.8 |
| 214.6 to 217.2 | 0.2 | 1.1 | 2.8 | 3.5 | 4.2 | 2.0 |
| 217.2 to 219.8 | 0.2 | 1.2 | 2.9 | 4.5 | 3.9 | 2.2 |
| 219.8 to 222.4 | 0.5 | 1.9 | 4.4 | 5.3 | 7.0 | 3.3 |
| 222.4 to 225.0 | 0.2 | 1.1 | 2.7 | 3.6 | 3.2 | 1.9 |
| 225.0 to 227.6 | 1.4 | 3.6 | 8.9 | 13.9 | 12.2 | 6.8 |
| 227.6 to 230.1 | 0.3 | 1.1 | 3.1 | 3.7 | 3.8 | 2.1 |
| 230.1 to 232.7 | 0.4 | 0.8 | 2.8 | 3.9 | 2.6 | 1.8 |
| 232.7 to 235.3 | 2.1 | 4.8 | 12.1 | 17.7 | 17.5 | 9.1 |
| 243.1 to 245.7 | 2.4 | 4.5 | 11.5 | 17.8 | 15.4 | 8.8 |
| 245.7 to 248.2 | 0.7 | 0.6 | 3.4 | 4.0 | 3.5 | 2.1 |
| 530.1 to 532.7 | 0.1 | 1.6 | 3.1 | 1.6 | 0.3 | 0.7 |
| 532.7 to 535.3 | 0.1 | 1.5 | 2.5 | 1.1 | 0.2 | 0.3 |

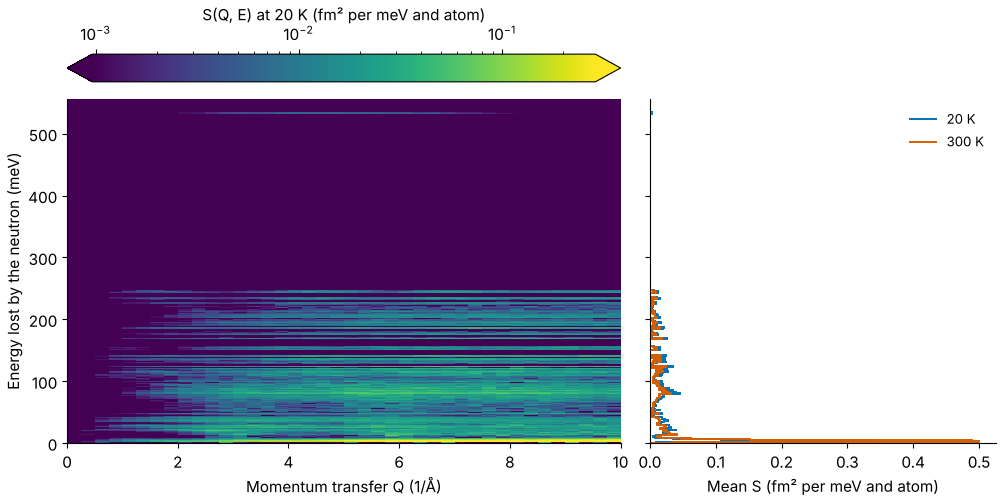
The coherent one-phonon scattering by a powder of F1 at 20 K (left, on a logarithmic scale), and its mean over Q from 2 to 10 1/Å at two temperatures (right). The speckle comes from sampling 100 vectors in each shell of Q.

These are the peaks of the mean spectrum at 20 K. A peak is a bin, 1.29 meV wide, that stands over three combined standard errors above the dip between it and any higher one. The search starts after the first bin that lies wholly above 0.1 THz, and at most the ten highest are listed.

| Energy (meV) | THz | S (fm² per meV and atom) | Standard error of S over ten batches of directions |
| --- | --- | --- | --- |
| 4.5 | 1.09 | 0.3398 | ±0.0040 |
| 8.4 | 2.03 | 0.0465 | ±0.0008 |
| 21.3 | 5.16 | 0.0414 | ±0.0007 |
| 25.2 | 6.10 | 0.0313 | ±0.0010 |
| 36.8 | 8.91 | 0.0276 | ±0.0004 |
| 80.8 | 19.54 | 0.0456 | ±0.0011 |
| 84.7 | 20.48 | 0.0354 | ±0.0014 |
| 88.6 | 21.41 | 0.0296 | ±0.0014 |
| 115.7 | 27.98 | 0.0276 | ±0.0012 |
| 123.5 | 29.86 | 0.0347 | ±0.0014 |

## Limits

As a test, six supercells were drawn from the harmonic phonons' own distribution of displacements, with zero-point motion. This is the rms force that the harmonic constants miss in them, as a share of the whole, at the first of 100, 300 and 600 K where it passes 40%. The test's supercell is smaller than the phonons', and has harmonic constants of its own. A large share need not shift an element's mean frequency much.

| T (K) | All atoms of F1 | H | Al | Cs | Hg |
| --- | --- | --- | --- | --- | --- |
| 100 | 72% | 78% | 42% | 46% | 33% |

The bars cover the sampling alone. Incoherent scattering, absorption, scattering by several phonons and the modes' widths are left out, as is which Q and E an instrument can reach. In F1 72% of the rms force at 100 K isn't harmonic, so its values at that temperature and above are rough. No separate long-range electric term is added to the phonons, so the splitting of longitudinal from transverse optical modes is missing at Γ and rough near it. Neutrons are strongly absorbed by natural Hg, and that absorption is left out. Ordinary hydrogen scatters mostly incoherently, so a measured spectrum would follow its own motion instead.
